# The orderings of Sr6Ti3Ge2RuO18 on framework F1

The nominal charges in Sr6Ti3Ge2RuO18 are Sr +2, Ti +4, Ge +4, Ru +4 and O -2. This lists ways in which its elements can be arranged on one framework, each relaxed, atoms and cell together. These energies come from a learned interatomic potential, not from DFT, and are for static structures at zero pressure.

Framework F1 was taken from state S1. In its cell of 60 atoms, Ti, Ge and Ru share sites, which gives 13860 arrangements. With the shared sites taken as alike it has space group Pm-3m, and 48 symmetry operations map the cell on itself. Symmetry leaves 340 distinct ones, and all were relaxed.

The mean cell, in Å and degrees: a 9.448, b 9.446, c 9.447, α 70.6, β 120.0, γ 99.6
Its other atoms, in fractional coordinates:
Sr 0.001 0.375 0.877
Sr 0.334 0.625 0.793
Sr 0.667 0.875 0.709
Sr 0.001 0.625 0.126
Sr 0.334 0.875 0.043
Sr 0.667 0.124 0.960
Sr 0.001 0.875 0.377
Sr 0.334 0.125 0.293
Sr 0.667 0.375 0.210
Sr 0.001 0.125 0.626
Sr 0.334 0.375 0.543
Sr 0.668 0.625 0.460
O 0.835 0.125 0.791
O 0.997 0.124 0.125
O 0.169 0.126 0.963
O 0.166 0.375 0.711
O 0.338 0.375 0.044
O 0.499 0.373 0.874
O 0.502 0.625 0.625
O 0.664 0.625 0.959
O 0.837 0.626 0.796
O 0.835 0.374 0.046
O 0.005 0.375 0.377
O 0.167 0.374 0.207
O 0.169 0.625 0.958
O 0.331 0.624 0.291
O 0.502 0.625 0.130
O 0.499 0.875 0.878
O 0.671 0.875 0.211
O 0.832 0.874 0.039
O 0.835 0.625 0.291
O 0.998 0.625 0.625
O 0.169 0.625 0.463
O 0.165 0.875 0.210
O 0.338 0.875 0.544
O 0.500 0.874 0.373
O 0.502 0.125 0.124
O 0.664 0.124 0.458
O 0.836 0.126 0.296
O 0.834 0.875 0.545
O 0.004 0.875 0.877
O 0.167 0.874 0.707
O 0.168 0.125 0.458
O 0.330 0.125 0.792
O 0.501 0.125 0.630
O 0.499 0.375 0.377
O 0.671 0.375 0.710
O 0.833 0.374 0.539
The shared sites:
1 0.001 0.000 0.001
2 0.334 0.250 0.918
3 0.668 0.499 0.835
4 0.001 0.250 0.251
5 0.334 0.500 0.168
6 0.668 0.750 0.085
7 0.001 0.500 0.501
8 0.334 0.750 0.418
9 0.667 0.000 0.334
10 0.001 0.750 0.752
11 0.334 0.000 0.668
12 0.667 0.250 0.584

Each line gives the elements on the shared sites in that order, the space group before relaxing if it isn't P1, the number of arrangements that symmetry makes the same as this one, the relaxed volume in Å³/atom, and the energy in meV per atom above the lowest state of Sr6Ti3Ge2RuO18 that the search found. These are the 100 lowest of the 340, in no order.

Ti Ge Ru Ru Ti Ti Ti Ge Ti Ge Ti Ge, ×48, 11.46, +8.6
Ge Ru Ti Ge Ti Ge Ti Ge Ti Ti Ti Ru, Cm, ×24, 11.48, +8.6
Ge Ge Ru Ru Ti Ti Ge Ti Ti Ti Ge Ti, ×48, 11.47, +13.3
Ti Ru Ge Ge Ti Ti Ti Ge Ti Ge Ru Ti, ×48, 11.47, +12.7
Ti Ru Ti Ti Ti Ge Ti Ge Ti Ru Ge Ge, ×48, 11.48, +9.1
Ru Ti Ti Ge Ti Ge Ge Ge Ti Ru Ti Ti, Cm, ×24, 11.47, +13.2
Ge Ge Ru Ti Ti Ti Ru Ti Ge Ge Ti Ti, ×48, 11.48, +13.0
Ti Ge Ti Ru Ru Ge Ti Ti Ge Ge Ti Ti, ×48, 11.48, +13.0
Ti Ti Ru Ge Ti Ge Ti Ru Ti Ge Ti Ge, ×48, 11.46, +8.5
Ge Ti Ti Ru Ge Ti Ru Ti Ge Ge Ti Ti, ×48, 11.48, +12.5
Ge Ti Ge Ti Ge Ti Ru Ru Ti Ge Ti Ti, ×48, 11.47, +13.2
Ti Ge Ti Ge Ge Ti Ti Ge Ru Ru Ti Ti, ×48, 11.48, +12.9
Ge Ru Ge Ge Ti Ti Ti Ti Ru Ti Ge Ti, ×48, 11.47, +13.1
Ti Ge Ge Ti Ti Ti Ti Ru Ru Ge Ti Ge, ×48, 11.47, +13.1
Ru Ti Ti Ru Ti Ge Ti Ge Ge Ti Ti Ge, ×48, 11.47, +12.7
Ti Ge Ti Ge Ti Ru Ti Ge Ti Ge Ti Ru, Immm, ×6, 11.47, +1.2
Ru Ti Ti Ge Ge Ru Ti Ge Ti Ge Ti Ti, ×48, 11.48, +13.0
Ge Ru Ti Ge Ti Ti Ti Ge Ti Ru Ti Ge, ×48, 11.48, +9.0
Ti Ge Ti Ru Ti Ge Ti Ge Ti Ge Ti Ru, C2/m, ×12, 11.46, +0.6
Ti Ti Ti Ru Ge Ti Ru Ge Ti Ge Ti Ge, ×48, 11.47, +13.1
Ti Ru Ru Ti Ge Ge Ge Ti Ti Ti Ge Ti, ×48, 11.47, +13.0
Ti Ge Ti Ti Ti Ru Ge Ge Ti Ti Ru Ge, ×48, 11.48, +12.3
Ti Ge Ti Ge Ti Ge Ti Ru Ti Ge Ti Ru, C2/c, ×12, 11.47, +1.0
Ti Ti Ge Ti Ti Ti Ge Ru Ru Ge Ge Ti, ×48, 11.47, +13.3
Ti Ti Ti Ge Ti Ge Ge Ru Ti Ge Ti Ru, ×48, 11.48, +9.7
Ru Ge Ti Ru Ti Ge Ti Ge Ti Ti Ti Ge, Cm, ×24, 11.47, +8.2
Ge Ru Ge Ti Ti Ti Ge Ge Ti Ti Ru Ti, ×48, 11.48, +12.7
Ti Ru Ge Ge Ti Ti Ti Ge Ti Ru Ti Ge, ×48, 11.48, +9.1
Ru Ge Ti Ti Ti Ti Ge Ru Ti Ge Ti Ge, ×48, 11.47, +13.3
Ge Ti Ru Ge Ge Ti Ge Ru Ti Ti Ti Ti, ×48, 11.47, +13.4
Ti Ru Ti Ge Ge Ge Ti Ge Ti Ti Ti Ru, ×48, 11.47, +9.6
Ti Ge Ti Ru Ti Ti Ge Ge Ti Ge Ti Ru, ×48, 11.48, +9.6
Ru Ge Ti Ru Ge Ti Ti Ge Ti Ge Ti Ti, ×48, 11.47, +13.4
Ge Ge Ti Ti Ti Ti Ti Ru Ru Ge Ti Ge, ×48, 11.47, +13.4
Ti Ge Ti Ge Ti Ge Ge Ti Ru Ti Ti Ru, ×48, 11.47, +12.9
Ti Ti Ge Ru Ge Ti Ru Ti Ge Ge Ti Ti, ×48, 11.48, +12.8
Ge Ge Ru Ti Ti Ge Ti Ge Ti Ru Ti Ti, ×48, 11.47, +12.9
Ti Ge Ge Ti Ru Ru Ti Ge Ti Ge Ti Ti, ×48, 11.47, +13.0
Ti Ti Ge Ge Ti Ge Ru Ge Ti Ti Ti Ru, ×48, 11.47, +13.2
Ge Ru Ru Ti Ti Ge Ti Ti Ge Ti Ge Ti, ×48, 11.47, +12.6
Ge Ge Ti Ti Ti Ru Ti Ge Ti Ge Ru Ti, ×48, 11.47, +13.1
Ge Ti Ru Ge Ti Ru Ge Ti Ti Ti Ge Ti, ×48, 11.47, +12.9
Ge Ti Ge Ti Ge Ge Ti Ru Ru Ti Ti Ti, ×48, 11.48, +12.8
Ti Ge Ti Ge Ti Ru Ge Ti Ti Ti Ru Ge, ×48, 11.47, +12.1
Ti Ti Ge Ti Ge Ru Ge Ti Ru Ge Ti Ti, ×48, 11.47, +12.4
Ti Ge Ge Ru Ti Ge Ti Ti Ti Ru Ti Ge, ×48, 11.48, +9.4
Ti Ge Ru Ge Ti Ti Ti Ru Ti Ge Ti Ge, ×48, 11.46, +8.1
Ti Ti Ti Ge Ge Ge Ti Ru Ru Ti Ti Ge, ×48, 11.47, +13.0
Ti Ti Ge Ge Ti Ru Ti Ru Ge Ti Ti Ge, C2, ×24, 11.48, +13.1
Ru Ti Ti Ge Ti Ge Ti Ge Ge Ru Ti Ti, ×48, 11.47, +13.2
Ru Ge Ti Ti Ge Ge Ge Ti Ru Ti Ti Ti, ×48, 11.48, +13.2
Ru Ge Ti Ru Ti Ti Ti Ge Ti Ge Ge Ti, ×48, 11.47, +13.3
Ge Ti Ru Ge Ti Ti Ge Ru Ti Ti Ge Ti, ×48, 11.47, +13.2
Ti Ge Ti Ge Ti Ti Ge Ru Ti Ti Ru Ge, ×48, 11.47, +12.5
Ti Ru Ge Ti Ti Ti Ru Ti Ge Ti Ge Ge, ×48, 11.47, +13.4
Ti Ti Ti Ge Ti Ge Ru Ge Ti Ge Ti Ru, ×48, 11.46, +8.0
Ti Ge Ti Ru Ru Ge Ti Ge Ti Ti Ge Ti, ×48, 11.47, +12.6
Ti Ge Ge Ge Ti Ti Ti Ru Ti Ru Ti Ge, Cm, ×24, 11.47, +7.9
Ti Ti Ti Ru Ti Ti Ru Ge Ti Ge Ge Ge, ×48, 11.47, +12.8
Ti Ti Ru Ru Ge Ge Ge Ti Ge Ti Ti Ti, ×48, 11.48, +12.9
Ti Ti Ti Ru Ge Ge Ge Ti Ru Ti Ge Ti, ×48, 11.47, +13.0
Ti Ge Ti Ti Ti Ru Ti Ge Ge Ge Ti Ru, ×48, 11.48, +9.3
Ti Ge Ti Ge Ru Ge Ti Ru Ti Ti Ti Ge, ×48, 11.46, +8.0
Ge Ru Ge Ti Ti Ti Ge Ti Ru Ti Ti Ge, ×48, 11.47, +13.4
Ge Ti Ge Ru Ti Ti Ge Ti Ru Ge Ti Ti, ×48, 11.47, +12.8
Ti Ge Ru Ru Ti Ge Ti Ti Ti Ge Ti Ge, ×48, 11.47, +7.9
Ti Ti Ge Ti Ti Ru Ge Ge Ge Ti Ru Ti, ×48, 11.48, +13.4
Ge Ti Ti Ti Ti Ge Ge Ru Ge Ti Ru Ti, ×48, 11.47, +13.2
Ru Ru Ge Ge Ti Ti Ti Ge Ti Ti Ti Ge, ×48, 11.48, +12.5
Ge Ti Ti Ti Ru Ru Ge Ge Ge Ti Ti Ti, ×48, 11.47, +13.1
Ge Ge Ti Ru Ti Ge Ti Ge Ti Ti Ti Ru, ×48, 11.48, +8.5
Ti Ti Ge Ti Ru Ge Ge Ru Ge Ti Ti Ti, ×48, 11.47, +13.1
Ge Ru Ti Ti Ti Ge Ti Ge Ge Ti Ti Ru, ×48, 11.48, +13.4
Ti Ge Ge Ge Ti Ge Ti Ru Ti Ti Ti Ru, ×48, 11.48, +9.4
Ge Ru Ru Ti Ge Ge Ti Ti Ge Ti Ti Ti, ×48, 11.47, +13.1
Ge Ge Ti Ti Ti Ru Ti Ti Ru Ge Ti Ge, ×48, 11.47, +13.1
Ru Ge Ge Ti Ti Ru Ti Ge Ti Ti Ti Ge, ×48, 11.47, +13.1
Ge Ti Ru Ge Ge Ru Ge Ti Ti Ti Ti Ti, ×48, 11.47, +12.8
Ti Ge Ti Ge Ti Ti Ge Ge Ru Ti Ti Ru, ×48, 11.47, +13.0
Ge Ti Ge Ru Ge Ti Ru Ti Ge Ti Ti Ti, ×48, 11.46, +8.4
Ru Ge Ti Ru Ge Ge Ti Ti Ti Ge Ti Ti, ×48, 11.47, +13.2
Ge Ti Ti Ti Ti Ru Ge Ge Ge Ti Ru Ti, ×48, 11.47, +13.3
Ge Ru Ge Ti Ti Ge Ge Ti Ti Ti Ru Ti, ×48, 11.47, +13.0
Ti Ru Ge Ge Ti Ti Ti Ti Ru Ge Ti Ge, ×48, 11.47, +13.4
Ti Ti Ti Ru Ge Ge Ru Ti Ti Ge Ti Ge, ×48, 11.47, +12.9
Ti Ru Ru Ti Ge Ti Ge Ge Ti Ti Ge Ti, ×48, 11.47, +12.6
Ti Ru Ge Ti Ti Ge Ti Ge Ge Ti Ti Ru, C2, ×24, 11.49, +13.4
Ge Ge Ti Ge Ti Ti Ti Ru Ti Ru Ti Ge, ×48, 11.47, +7.8
Ti Ti Ti Ru Ge Ge Ti Ru Ti Ge Ti Ge, ×48, 11.48, +9.5
Ge Ge Ti Ge Ti Ge Ru Ti Ti Ti Ti Ru, ×48, 11.47, +13.0
Ti Ge Ge Ru Ti Ti Ti Ge Ti Ru Ti Ge, ×48, 11.48, +9.4
Ru Ru Ge Ge Ge Ti Ge Ti Ti Ti Ti Ti, ×48, 11.47, +12.5
Ti Ge Ru Ge Ti Ti Ti Ge Ge Ru Ti Ti, ×48, 11.47, +13.0
Ti Ge Ru Ru Ti Ge Ti Ti Ti Ge Ge Ti, ×48, 11.48, +12.6
Ti Ti Ge Ge Ti Ge Ti Ru Ti Ru Ti Ge, ×48, 11.48, +9.3
Ru Ti Ge Ge Ti Ru Ge Ti Ti Ti Ge Ti, ×48, 11.47, +12.6
Ge Ti Ti Ru Ti Ti Ru Ti Ge Ge Ge Ti, Cm, ×24, 11.47, +12.2
Ge Ru Ti Ti Ti Ti Ru Ti Ge Ti Ge Ge, ×48, 11.47, +12.6
Ti Ge Ti Ru Ti Ti Ti Ge Ge Ge Ru Ti, ×48, 11.47, +12.5
Ge Ru Ru Ti Ti Ti Ti Ge Ge Ti Ge Ti, ×48, 11.47, +12.5

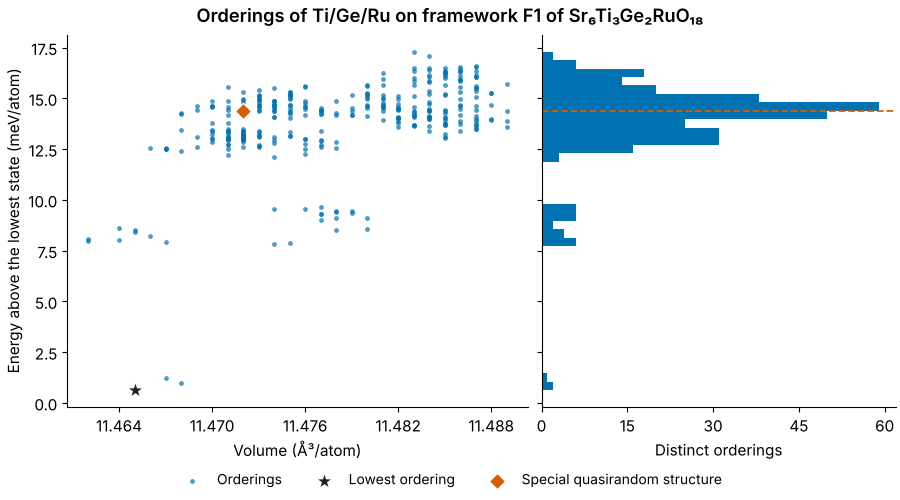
The 340 distinct orderings of Ti/Ge/Ru in the 60-atom cell of framework F1 lie from +0.6 to +17.3 meV/atom once relaxed. The special quasirandom structure lies at +14.4. The mean over all arrangements is +13.9.
